# The gap against temperature: Li4MgN2O8, polymorph F1

The nominal charges in Li4MgN2O8 are Li +1, Mg +2, N +5 and O -2.

## The gap against temperature of Li4MgN2O8 in polymorph F1

Structure: F1-1 (P-1), 60 atoms, which stands for 88% of the polymorph's weight at 300 K; these results are for that ordering alone

Atoms move even at 0 K, and that moves the band edges. The shift is found here by freezing the motion. In a supercell every phonon is given its root mean square amplitude at a temperature, with a random sign, and DFT gives the levels of that one arrangement. Each pattern of signs is calculated forward and reversed, which cancels every term that is odd in the displacements, and several patterns show how much is left of the cross terms between modes. The same signs serve at every temperature. Freezing the atoms is sound between levels that lie far more than a phonon's energy apart, and is rough for closer ones.

The levels are from VASP with r²SCAN+rVV10 at a cutoff of 500 eV. The density is summed at the one wave vector (¼, ¼, ¼) of the supercell, which can split degenerate levels a little, and the wave vectors of the band edges are added with no weight. The weighted point alone sets the Fermi level, so the occupations that VASP prints at the others mean nothing, and the edges are found by counting bands. Only differences from the same supercell at rest are used. A single edge's shift is measured from the cell's mean electrostatic potential, and only the gap's is free of that reference.

### The supercells and their phonons

A displaced supercell samples only the phonons whose waves fit it, so it should be wide in every direction. Among the multiples of the cell of its size, the roundest was taken, and a smaller one to show how much the size matters.

| Supercell | Atoms | Rows, in the cell's vectors | Lengths (Å) | Volume (Å³) |
| --- | --- | --- | --- | --- |
| Main | 120 | 1 −1 0; 1 1 0; 0 0 1 | 10.31, 10.32, 11.29 | 1134 |
| Small | 60 | 1 0 0; 0 1 0; 0 0 1 | 6.15, 8.28, 11.29 | 567 |

The phonons come from PET-MAD, a potential learned from r²SCAN, which is the one meant here unless another is named, by displacements of 0.02 Å at DFT's lattice. Its atoms were first relaxed, and moved by at most 0.042 Å. The modes are then laid on DFT's own positions. All of that took 169 s of wall time on 16 virtual x86-64 CPUs (AMD EPYC), loading included. The main supercell has 357 modes besides the translations, all real. Their frequencies in THz are:

```
1.81 2.77 2.81 2.88 3.02 3.08 3.10 3.13 3.14 3.20 3.20 3.23 3.31 3.32 3.38 3.40
3.43 3.56 3.59 3.65 3.65 3.66 3.69 3.78 3.81 3.85 3.86 3.91 3.94 3.95 3.98 4.04
4.14 4.21 4.22 4.25 4.25 4.29 4.37 4.37 4.46 4.47 4.50 4.55 4.58 4.58 4.61 4.68
4.71 4.75 4.80 4.83 4.86 4.86 4.89 4.92 5.01 5.06 5.08 5.09 5.11 5.14 5.16 5.21
5.23 5.23 5.25 5.27 5.29 5.34 5.41 5.46 5.51 5.52 5.56 5.59 5.63 5.66 5.67 5.70
5.79 5.85 5.85 5.86 5.87 5.88 5.94 5.98 5.98 6.04 6.07 6.10 6.12 6.17 6.24 6.25
6.26 6.30 6.32 6.36 6.49 6.55 6.55 6.56 6.59 6.65 6.68 6.91 6.95 7.00 7.24 7.45
7.57 7.76 7.78 7.79 7.87 7.99 8.05 8.10 8.23 8.56 8.61 8.70 8.75 8.87 8.90 8.96
9.02 9.11 9.15 9.18 9.24 9.34 9.36 9.39 9.42 9.44 9.49 9.49 9.53 9.55 9.56 9.81
9.84 9.87 9.93 9.98 10.04 10.08 10.12 10.12 10.14 10.16 10.17 10.24 10.26 10.40 10.43 10.55
10.56 10.58 10.61 10.69 10.78 10.80 10.82 10.92 11.02 11.02 11.07 11.11 11.14 11.17 11.25 11.33
11.34 11.44 11.55 11.62 11.63 11.64 11.69 11.83 11.91 11.94 11.95 12.03 12.14 12.19 12.21 12.24
12.27 12.36 12.41 12.47 12.60 12.69 12.73 12.89 12.91 12.96 13.11 13.13 13.22 13.35 13.37 13.44
13.58 13.71 13.77 13.85 14.14 14.18 14.22 14.23 14.30 14.31 14.37 14.40 14.41 14.83 14.87 14.92
14.96 15.02 15.12 15.23 15.23 15.30 15.35 15.37 15.39 15.45 15.50 15.61 15.71 15.73 15.76 15.94
15.97 15.99 16.02 16.21 16.32 16.57 16.69 16.77 16.80 16.91 17.26 17.40 17.44 17.88 18.23 18.28
18.36 18.53 19.08 19.14 19.49 21.06 21.17 21.18 21.20 21.21 21.24 21.26 21.29 21.30 21.30 21.32
21.34 21.37 21.38 21.41 21.48 22.40 22.45 22.46 22.47 22.48 22.50 22.50 22.51 22.55 22.57 22.57
22.58 22.59 22.61 22.64 22.70 23.70 23.76 23.79 23.85 24.07 24.13 24.14 24.18 24.19 24.23 24.27
24.29 24.36 24.41 24.44 24.52 32.66 32.66 32.70 32.71 32.72 32.74 32.75 32.76 32.78 32.81 32.85
32.88 32.88 32.91 32.92 32.95 41.24 41.34 41.53 41.56 41.59 41.67 41.69 41.72 41.79 41.81 41.99
42.08 42.29 42.32 42.35 42.45 42.46 42.50 42.56 42.66 42.72 42.74 42.83 42.91 42.97 43.76 43.88
43.94 43.98 44.09 44.92 45.62
```

A mode of angular frequency ω has the mean square amplitude σ² = (ħ/2ω) coth(ħω/2kT), in coordinates weighted by the square root of the mass. Summed over the modes, that gives each element's root mean square displacement along one axis, in pm:

| T (K) | Li | N | O | Mg |
| --- | --- | --- | --- | --- |
| 0 | 8.5 | 5.2 | 6.3 | 5.0 |
| 75 | 8.7 | 5.5 | 6.7 | 5.3 |
| 150 | 9.4 | 6.4 | 7.9 | 6.0 |
| 300 | 11.5 | 8.3 | 10.2 | 7.6 |
| 600 | 15.3 | 11.2 | 14.1 | 10.4 |

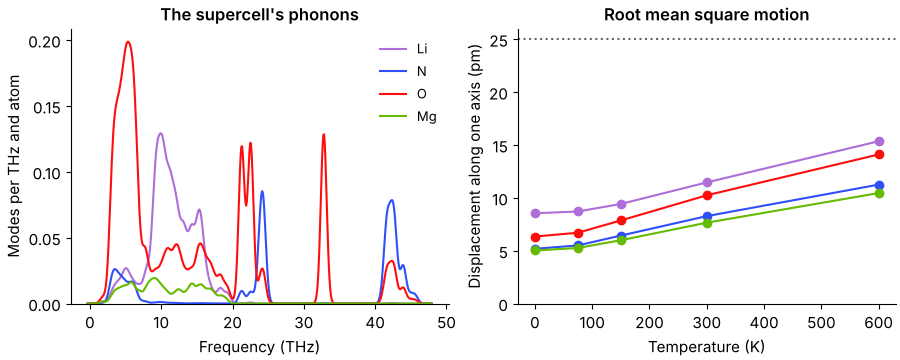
The phonons from which the supercell of 120 atoms is displaced, divided among the elements by their shares of each mode's kinetic energy (left), and each element's harmonic motion (right). Temperatures at which any element passes the dotted line aren't used.

Harmonic motion is taken as a guide only up to 25 pm, and the supercells are displaced as at 0, 300 and 600 K.

### The main supercell, of 120 atoms

At rest its 576 electrons fill 288 bands. VASP's settings, its cycles and its levels round the gap were:

```
ENCUT = 500
EDIFF = 3.6e-05
NBANDS = 396
ISMEAR = 0
SIGMA = 0.02
METAGGA = R2SCAN
LUSE_VDW = True
BPARAM = 11.95
CPARAM = 0.0093
ISYM = -1
```

```
       N       E                     dE             d eps       ncg     rms          rms(c)
DAV:   1    -0.851584470797E+03   -0.85158E+03   -0.15848E+01  2055   0.170E+01    0.592E+00
DAV:   2    -0.851447494354E+03    0.13698E+00   -0.78501E-01  2385   0.336E+00    0.296E+00
DAV:   3    -0.851458467427E+03   -0.10973E-01   -0.11443E-01  2460   0.808E-01    0.113E+00
DAV:   4    -0.851464561978E+03   -0.60946E-02   -0.28304E-02  2460   0.639E-01    0.297E-01
DAV:   5    -0.851462352370E+03    0.22096E-02   -0.58912E-03  2325   0.278E-01    0.506E-02
DAV:   6    -0.851462693206E+03   -0.34084E-03   -0.45701E-04  2115   0.573E-02    0.300E-02
DAV:   7    -0.851462691191E+03    0.20147E-05   -0.21363E-05  1335   0.182E-02    0.126E-02
DAV:   8    -0.851462694162E+03   -0.29706E-05   -0.14300E-05  1170   0.129E-02    0.505E-03
DAV:   9    -0.851462692823E+03    0.13384E-05   -0.80594E-06  1125   0.100E-02    0.337E-03
DAV:  10    -0.851462697757E+03   -0.49338E-05   -0.26880E-06  1080   0.644E-03    0.201E-03
DAV:  11    -0.851462702251E+03   -0.44941E-05   -0.11784E-06  1080   0.356E-03    0.127E-03
DAV:  12    -0.851462707101E+03   -0.48498E-05   -0.47735E-07  1080   0.245E-03
   1 F= -.85146271E+03 E0= -.85146271E+03  d E =-.636452E-13
```

```
 k-point     2 :       0.0000    0.0000    0.0000
  band No.  band energies     occupation
    283       2.0674      2.00000
    284       2.0679      2.00000
    285       2.0803      2.00000
    286       2.1488      2.00000
    287       2.1550      2.00000
    288       2.3656      0.00000
    289       4.2971      0.00000
    290       4.4255      0.00000
    291       4.4807      0.00000
    292       4.4886      0.00000
    293       4.4997      0.00000
    294       4.5038      0.00000
```
The first 8 conduction levels, from the gap outwards: 4.2971 4.4255 4.4807 4.4886 4.4997 4.5038 4.5047 4.5205

In the supercell's zone the valence edge lies at Γ, and the conduction edge at Γ. The gap at rest is 4.2971 − 2.3656 = 1.9315 eV, the energy is −851.4627 eV, and the root mean square force 0.023 eV/Å.

Vibrations mix levels that are closer than a phonon's energy, which here reaches 189 meV. So each edge is followed as the mean of a group of levels, cut off at the widest spacing that starts within 100 meV of the edge and ends beyond 35 meV. That is one level for the valence edge, at 2.3656 eV, and one level for the conduction edge, at 4.2971 eV. Their separation at rest is 1.9315 eV, and its change is taken as the gap's shift.

#### Main supercell at 0 K

Pattern 1, forward: 12 cycles, energy −845.4118 eV, root mean square force 1.467 eV/Å.

```
 k-point     2 :       0.0000    0.0000    0.0000
  band No.  band energies     occupation
    283       2.2848      2.00000
    284       2.3622      2.00000
    285       2.3830      2.00000
    286       2.4292      2.00000
    287       2.5328      2.00000
    288       2.6120      2.00000
    289       3.9690      0.00000
    290       4.0161      0.00000
    291       4.0473      0.00000
    292       4.0799      0.00000
    293       4.2108      0.00000
    294       4.2825      0.00000
```
The first 8 conduction levels, from the gap outwards: 3.9690 4.0161 4.0473 4.0799 4.2108 4.2825 4.3204 4.4314

Pattern 1, reversed: 12 cycles, energy −845.8341 eV, root mean square force 1.135 eV/Å.

```
 k-point     2 :       0.0000    0.0000    0.0000
  band No.  band energies     occupation
    283       2.0725      2.00000
    284       2.0918      2.00000
    285       2.1964      2.00000
    286       2.2249      2.00000
    287       2.2591      2.00000
    288       2.3904      1.99644
    289       4.1219      0.00000
    290       4.2099      0.00000
    291       4.2725      0.00000
    292       4.3605      0.00000
    293       4.3921      0.00000
    294       4.4322      0.00000
```
The first 8 conduction levels, from the gap outwards: 4.1219 4.2099 4.2725 4.3605 4.3921 4.4322 4.4652 4.5474

Pattern 2, forward: 12 cycles, energy −845.9375 eV, root mean square force 1.108 eV/Å.

```
 k-point     2 :       0.0000    0.0000    0.0000
  band No.  band energies     occupation
    283       2.2667      2.00000
    284       2.3277      2.00000
    285       2.3878      2.00000
    286       2.4964      2.00000
    287       2.6216      2.00000
    288       2.7707      2.00000
    289       3.8537      0.00000
    290       3.9214      0.00000
    291       4.0423      0.00000
    292       4.0879      0.00000
    293       4.1363      0.00000
    294       4.2433      0.00000
```
The first 8 conduction levels, from the gap outwards: 3.8537 3.9214 4.0423 4.0879 4.1363 4.2433 4.2839 4.3228

Pattern 2, reversed: 12 cycles, energy −845.5655 eV, root mean square force 1.332 eV/Å.

```
 k-point     2 :       0.0000    0.0000    0.0000
  band No.  band energies     occupation
    283       1.9612      2.00000
    284       2.0903      2.00000
    285       2.1159      2.00000
    286       2.1627      2.00000
    287       2.2791      2.00000
    288       2.3801      2.00000
    289       3.8116      0.00000
    290       4.0793      0.00000
    291       4.2175      0.00000
    292       4.4203      0.00000
    293       4.4509      0.00000
    294       4.4899      0.00000
```
The first 8 conduction levels, from the gap outwards: 3.8116 4.0793 4.2175 4.4203 4.4509 4.4899 4.6416 4.6847

Pattern 3, forward: 12 cycles, energy −845.7519 eV, root mean square force 1.255 eV/Å.

```
 k-point     2 :       0.0000    0.0000    0.0000
  band No.  band energies     occupation
    283       2.1868      2.00000
    284       2.2067      2.00000
    285       2.2582      2.00000
    286       2.2807      2.00000
    287       2.3189      2.00000
    288       2.5396      0.00141
    289       4.1562      0.00000
    290       4.1682      0.00000
    291       4.2470      0.00000
    292       4.3410      0.00000
    293       4.4129      0.00000
    294       4.5295      0.00000
```
The first 8 conduction levels, from the gap outwards: 4.1562 4.1682 4.2470 4.3410 4.4129 4.5295 4.5774 4.6017

Pattern 3, reversed: 12 cycles, energy −845.7755 eV, root mean square force 1.247 eV/Å.

```
 k-point     2 :       0.0000    0.0000    0.0000
  band No.  band energies     occupation
    283       2.1228      2.00000
    284       2.1667      2.00000
    285       2.1840      2.00000
    286       2.2239      2.00000
    287       2.3185      2.00000
    288       2.4675      2.00000
    289       4.0587      0.00000
    290       4.1352      0.00000
    291       4.1967      0.00000
    292       4.2547      0.00000
    293       4.2860      0.00000
    294       4.3251      0.00000
```
The first 8 conduction levels, from the gap outwards: 4.0587 4.1352 4.1967 4.2547 4.2860 4.3251 4.3645 4.4622

| Pattern | Separation, forward (eV) | Reversed (eV) | Their mean (eV) | Less that at rest (meV) | Valence edge's shift (meV) | Conduction edge's shift (meV) |
| --- | --- | --- | --- | --- | --- | --- |
| 1 | 1.3570 | 1.7315 | 1.5442 | −387.3 | +135.6 | −251.7 |
| 2 | 1.0830 | 1.4315 | 1.2572 | −674.3 | +209.8 | −464.5 |
| 3 | 1.6166 | 1.5912 | 1.6039 | −327.6 | +137.9 | −189.7 |

The mean shift of the gap is −463.0 meV, with a standard error of 107.0 meV over the 3 patterns.

#### Main supercell at 300 K

Pattern 1, forward: 12 cycles, energy −843.1057 eV, root mean square force 1.427 eV/Å.

```
 k-point     2 :       0.0000    0.0000    0.0000
  band No.  band energies     occupation
    283       2.3424      2.00000
    284       2.4236      2.00000
    285       2.4420      2.00000
    286       2.4812      2.00000
    287       2.6027      2.00000
    288       2.6859      2.00000
    289       3.9407      0.00000
    290       3.9622      0.00000
    291       3.9958      0.00000
    292       4.0302      0.00000
    293       4.1436      0.00000
    294       4.2462      0.00000
```
The first 8 conduction levels, from the gap outwards: 3.9407 3.9622 3.9958 4.0302 4.1436 4.2462 4.2715 4.3702

Pattern 1, reversed: 12 cycles, energy −843.7411 eV, root mean square force 1.168 eV/Å.

```
 k-point     2 :       0.0000    0.0000    0.0000
  band No.  band energies     occupation
    283       2.0815      2.00000
    284       2.1058      2.00000
    285       2.2092      2.00000
    286       2.2332      2.00000
    287       2.2873      2.00000
    288       2.4156      2.00000
    289       4.0359      0.00000
    290       4.1210      0.00000
    291       4.2058      0.00000
    292       4.2866      0.00000
    293       4.3393      0.00000
    294       4.4027      0.00000
```
The first 8 conduction levels, from the gap outwards: 4.0359 4.1210 4.2058 4.2866 4.3393 4.4027 4.4628 4.5117

Pattern 2, forward: 12 cycles, energy −844.0328 eV, root mean square force 1.114 eV/Å.

```
 k-point     2 :       0.0000    0.0000    0.0000
  band No.  band energies     occupation
    283       2.3117      2.00000
    284       2.3773      2.00000
    285       2.4284      2.00000
    286       2.5440      2.00000
    287       2.6938      2.00000
    288       2.8541      2.00000
    289       3.8072      0.00000
    290       3.8315      0.00000
    291       3.9730      0.00000
    292       3.9892      0.00000
    293       4.0413      0.00000
    294       4.1520      0.00000
```
The first 8 conduction levels, from the gap outwards: 3.8072 3.8315 3.9730 3.9892 4.0413 4.1520 4.2483 4.3017

Pattern 2, reversed: 12 cycles, energy −843.5145 eV, root mean square force 1.349 eV/Å.

```
 k-point     2 :       0.0000    0.0000    0.0000
  band No.  band energies     occupation
    283       1.9593      2.00000
    284       2.0986      2.00000
    285       2.1350      2.00000
    286       2.1943      2.00000
    287       2.3088      2.00000
    288       2.4286      2.00000
    289       3.6469      0.00000
    290       3.9554      0.00000
    291       4.0769      0.00000
    292       4.3540      0.00000
    293       4.4142      0.00000
    294       4.4496      0.00000
```
The first 8 conduction levels, from the gap outwards: 3.6469 3.9554 4.0769 4.3540 4.4142 4.4496 4.6102 4.6654

Pattern 3, forward: 12 cycles, energy −843.8659 eV, root mean square force 1.276 eV/Å.

```
 k-point     2 :       0.0000    0.0000    0.0000
  band No.  band energies     occupation
    283       2.1935      2.00000
    284       2.2171      2.00000
    285       2.2735      2.00000
    286       2.2964      2.00000
    287       2.3078      2.00000
    288       2.5528      2.00000
    289       4.1075      0.00000
    290       4.1331      0.00000
    291       4.2149      0.00000
    292       4.2921      0.00000
    293       4.4204      0.00000
    294       4.5058      0.00000
```
The first 8 conduction levels, from the gap outwards: 4.1075 4.1331 4.2149 4.2921 4.4204 4.5058 4.5389 4.5646

Pattern 3, reversed: 12 cycles, energy −844.0377 eV, root mean square force 1.233 eV/Å.

```
 k-point     2 :       0.0000    0.0000    0.0000
  band No.  band energies     occupation
    283       2.1583      2.00000
    284       2.2043      2.00000
    285       2.2259      2.00000
    286       2.2695      2.00000
    287       2.3852      2.00000
    288       2.5051      2.00000
    289       3.9473      0.00000
    290       4.0757      0.00000
    291       4.1634      0.00000
    292       4.2082      0.00000
    293       4.2354      0.00000
    294       4.3073      0.00000
```
The first 8 conduction levels, from the gap outwards: 3.9473 4.0757 4.1634 4.2082 4.2354 4.3073 4.3656 4.4112

| Pattern | Separation, forward (eV) | Reversed (eV) | Their mean (eV) | Less that at rest (meV) | Valence edge's shift (meV) | Conduction edge's shift (meV) |
| --- | --- | --- | --- | --- | --- | --- |
| 1 | 1.2548 | 1.6203 | 1.4375 | −494.0 | +185.1 | −308.8 |
| 2 | 0.9531 | 1.2183 | 1.0857 | −845.8 | +275.7 | −570.1 |
| 3 | 1.5547 | 1.4422 | 1.4984 | −433.1 | +163.3 | −269.7 |

The mean shift of the gap is −590.9 meV, with a standard error of 128.6 meV over the 3 patterns.

#### Main supercell at 600 K

Pattern 1, forward: 12 cycles, energy −836.7473 eV, root mean square force 1.801 eV/Å.

```
 k-point     2 :       0.0000    0.0000    0.0000
  band No.  band energies     occupation
    283       2.4354      2.00000
    284       2.5161      2.00000
    285       2.5342      2.00000
    286       2.6000      2.00000
    287       2.7053      2.00000
    288       2.8137      2.00000
    289       3.8014      0.00000
    290       3.8574      0.00000
    291       3.8968      0.00000
    292       3.9199      0.00000
    293       4.0154      0.00000
    294       4.1610      0.00000
```
The first 8 conduction levels, from the gap outwards: 3.8014 3.8574 3.8968 3.9199 4.0154 4.1610 4.1976 4.2440

Pattern 1, reversed: 12 cycles, energy −838.6975 eV, root mean square force 1.385 eV/Å.

```
 k-point     2 :       0.0000    0.0000    0.0000
  band No.  band energies     occupation
    283       2.1174      2.00000
    284       2.1327      2.00000
    285       2.2468      2.00000
    286       2.2692      2.00000
    287       2.3369      2.00000
    288       2.4816      1.99854
    289       3.8996      0.00000
    290       3.9815      0.00000
    291       4.0791      0.00000
    292       4.1452      0.00000
    293       4.2492      0.00000
    294       4.3535      0.00000
```
The first 8 conduction levels, from the gap outwards: 3.8996 3.9815 4.0791 4.1452 4.2492 4.3535 4.4232 4.4535

Pattern 2, forward: 12 cycles, energy −839.5450 eV, root mean square force 1.243 eV/Å.

```
 k-point     2 :       0.0000    0.0000    0.0000
  band No.  band energies     occupation
    283       2.3775      2.00000
    284       2.4461      2.00000
    285       2.4967      2.00000
    286       2.6245      2.00000
    287       2.8090      2.00000
    288       2.9979      2.00000
    289       3.6384      0.00000
    290       3.7068      0.00000
    291       3.8020      0.00000
    292       3.8987      0.00000
    293       3.9228      0.00000
    294       4.0177      0.00000
```
The first 8 conduction levels, from the gap outwards: 3.6384 3.7068 3.8020 3.8987 3.9228 4.0177 4.1874 4.2452

Pattern 2, reversed: 12 cycles, energy −838.6718 eV, root mean square force 1.519 eV/Å.

```
 k-point     2 :       0.0000    0.0000    0.0000
  band No.  band energies     occupation
    283       1.9910      2.00000
    284       2.1144      2.00000
    285       2.1806      2.00000
    286       2.2654      2.00000
    287       2.3867      2.00000
    288       2.5352      2.00000
    289       3.3686      0.00000
    290       3.7691      0.00000
    291       3.8617      0.00000
    292       4.2556      0.00000
    293       4.3567      0.00000
    294       4.4026      0.00000
```
The first 8 conduction levels, from the gap outwards: 3.3686 3.7691 3.8617 4.2556 4.3567 4.4026 4.5668 4.6243

Pattern 3, forward: 12 cycles, energy −839.5605 eV, root mean square force 1.411 eV/Å.

```
 k-point     2 :       0.0000    0.0000    0.0000
  band No.  band energies     occupation
    283       2.2356      2.00000
    284       2.2742      2.00000
    285       2.3254      2.00000
    286       2.3548      2.00000
    287       2.3615      2.00000
    288       2.6190      0.00574
    289       3.9909      0.00000
    290       4.0654      0.00000
    291       4.1491      0.00000
    292       4.1966      0.00000
    293       4.3765      0.00000
    294       4.4267      0.00000
```
The first 8 conduction levels, from the gap outwards: 3.9909 4.0654 4.1491 4.1966 4.3765 4.4267 4.4709 4.5266

Pattern 3, reversed: 12 cycles, energy −840.0521 eV, root mean square force 1.325 eV/Å.

```
 k-point     2 :       0.0000    0.0000    0.0000
  band No.  band energies     occupation
    283       2.2311      2.00000
    284       2.2852      2.00000
    285       2.3118      2.00000
    286       2.3495      2.00000
    287       2.5116      2.00000
    288       2.5850      2.00000
    289       3.7514      0.00000
    290       3.9676      0.00000
    291       4.0712      0.00000
    292       4.1132      0.00000
    293       4.1476      0.00000
    294       4.2032      0.00000
```
The first 8 conduction levels, from the gap outwards: 3.7514 3.9676 4.0712 4.1132 4.1476 4.2032 4.3508 4.3592

| Pattern | Separation, forward (eV) | Reversed (eV) | Their mean (eV) | Less that at rest (meV) | Valence edge's shift (meV) | Conduction edge's shift (meV) |
| --- | --- | --- | --- | --- | --- | --- |
| 1 | 0.9877 | 1.4180 | 1.2029 | −728.6 | +282.0 | −446.6 |
| 2 | 0.6405 | 0.8334 | 0.7369 | −1194.6 | +400.9 | −793.6 |
| 3 | 1.3719 | 1.1664 | 1.2691 | −662.4 | +236.4 | −426.0 |

The mean shift of the gap is −861.9 meV, with a standard error of 167.4 meV over the 3 patterns.

### The small supercell, of 60 atoms

At rest its 288 electrons fill 144 bands. VASP's settings, its cycles and its levels round the gap were:

```
ENCUT = 500
EDIFF = 1.8e-05
NBANDS = 198
ISMEAR = 0
SIGMA = 0.02
METAGGA = R2SCAN
LUSE_VDW = True
BPARAM = 11.95
CPARAM = 0.0093
ISYM = -1
```

```
       N       E                     dE             d eps       ncg     rms          rms(c)
DAV:   1    -0.425955799953E+03   -0.42596E+03   -0.82890E+00  1140   0.176E+01    0.420E+00
DAV:   2    -0.425772916433E+03    0.18288E+00   -0.77352E-01  1230   0.590E+00    0.228E+00
DAV:   3    -0.425743662851E+03    0.29254E-01   -0.12659E-01  1230   0.144E+00    0.110E+00
DAV:   4    -0.425724141824E+03    0.19521E-01   -0.37961E-02  1260   0.846E-01    0.275E-01
DAV:   5    -0.425720799151E+03    0.33427E-02   -0.67076E-03  1260   0.433E-01    0.155E-01
DAV:   6    -0.425719403211E+03    0.13959E-02   -0.21586E-03  1185   0.184E-01    0.514E-02
DAV:   7    -0.425719216572E+03    0.18664E-03   -0.68642E-04  1215   0.811E-02    0.301E-02
DAV:   8    -0.425719166618E+03    0.49954E-04   -0.10405E-04  1005   0.351E-02    0.856E-03
DAV:   9    -0.425719167206E+03   -0.58824E-06   -0.88579E-06   690   0.161E-02    0.325E-03
DAV:  10    -0.425719165226E+03    0.19798E-05   -0.31397E-06   600   0.890E-03    0.215E-03
DAV:  11    -0.425719163530E+03    0.16964E-05   -0.99726E-07   600   0.581E-03    0.112E-03
DAV:  12    -0.425719163020E+03    0.50993E-06   -0.39023E-07   600   0.324E-03
   1 F= -.42571916E+03 E0= -.42571916E+03  d E =-.467823E-18
```

```
 k-point     2 :       0.0000    0.0000    0.0000
  band No.  band energies     occupation
    139       2.0317      2.00000
    140       2.0642      2.00000
    141       2.0768      2.00000
    142       2.1454      2.00000
    143       2.1514      2.00000
    144       2.3624      0.00000
    145       4.2979      0.00000
    146       4.4264      0.00000
    147       4.5008      0.00000
    148       4.5213      0.00000
    149       4.6123      0.00000
    150       4.7657      0.00000
```

In the supercell's zone the valence edge lies at Γ, and the conduction edge at Γ. The gap at rest is 4.2979 − 2.3624 = 1.9355 eV, the energy is −425.7192 eV, and the root mean square force 0.026 eV/Å.

Vibrations mix levels that are closer than a phonon's energy, which here reaches 189 meV. So each edge is followed as the mean of a group of levels, cut off at the widest spacing that starts within 100 meV of the edge and ends beyond 35 meV. That is one level for the valence edge, at 2.3624 eV, and one level for the conduction edge, at 4.2979 eV. Their separation at rest is 1.9355 eV, and its change is taken as the gap's shift.

#### Small supercell at 300 K

Pattern 1, forward: 12 cycles, energy −422.0427 eV, root mean square force 1.107 eV/Å.

```
 k-point     2 :       0.0000    0.0000    0.0000
  band No.  band energies     occupation
    139       2.1759      2.00000
    140       2.2088      2.00000
    141       2.3229      2.00000
    142       2.4121      2.00000
    143       2.5163      2.00000
    144       2.7260      0.00002
    145       3.8318      0.00000
    146       3.9884      0.00000
    147       4.0565      0.00000
    148       4.1816      0.00000
    149       4.2498      0.00000
    150       4.4141      0.00000
```

Pattern 1, reversed: 12 cycles, energy −421.8243 eV, root mean square force 1.381 eV/Å.

```
 k-point     2 :       0.0000    0.0000    0.0000
  band No.  band energies     occupation
    139       1.9337      2.00000
    140       2.0009      2.00000
    141       2.0972      2.00000
    142       2.1511      2.00000
    143       2.2437      2.00000
    144       2.4151      1.79607
    145       3.8580      0.00000
    146       4.4503      0.00000
    147       4.4607      0.00000
    148       4.5892      0.00000
    149       4.7090      0.00000
    150       4.8864      0.00000
```

Pattern 2, forward: 12 cycles, energy −422.0841 eV, root mean square force 1.132 eV/Å.

```
 k-point     2 :       0.0000    0.0000    0.0000
  band No.  band energies     occupation
    139       2.1036      2.00000
    140       2.1625      2.00000
    141       2.2327      2.00000
    142       2.2848      2.00000
    143       2.3770      2.00000
    144       2.5674      0.35425
    145       3.9305      0.00000
    146       4.0558      0.00000
    147       4.2190      0.00000
    148       4.3019      0.00000
    149       4.4866      0.00000
    150       4.5445      0.00000
```

Pattern 2, reversed: 12 cycles, energy −421.8239 eV, root mean square force 1.407 eV/Å.

```
 k-point     2 :       0.0000    0.0000    0.0000
  band No.  band energies     occupation
    139       2.0769      2.00000
    140       2.1123      2.00000
    141       2.1572      2.00000
    142       2.2227      2.00000
    143       2.2705      2.00000
    144       2.3904      1.74393
    145       4.1011      0.00000
    146       4.3371      0.00000
    147       4.4782      0.00000
    148       4.5115      0.00000
    149       4.6923      0.00000
    150       4.8180      0.00000
```

| Pattern | Separation, forward (eV) | Reversed (eV) | Their mean (eV) | Less that at rest (meV) | Valence edge's shift (meV) | Conduction edge's shift (meV) |
| --- | --- | --- | --- | --- | --- | --- |
| 1 | 1.1058 | 1.4429 | 1.2744 | −661.2 | +208.1 | −453.0 |
| 2 | 1.3631 | 1.7107 | 1.5369 | −398.6 | +116.5 | −282.1 |

The mean shift of the gap is −529.9 meV, with a standard error of 131.3 meV over the 2 patterns.

### Wider groups of levels

Displacements also make the edge's levels repel those a little further out. That narrows the gap in the real crystal too, but a supercell holds only a few of those levels, and one that happens to lie close can push far too hard. In a flat band the outermost level is also just that of the site which the displacements favour most. The mean of a wider group, cut off at the widest spacing between 0.15 and 0.35 eV from the edge, has none of these effects among its own levels, real or not, though it keeps those with deeper ones, and may take in other bands that move differently. Its difference from the edge's own shift is counted as an error. In the main supercell the wide groups have 1 and 8 of the valence and conduction levels, whose means lie 2.0995 eV apart at rest. In the small supercell the wide groups have 1 and 5 of the valence and conduction levels, whose means lie 2.1093 eV apart at rest.

| Supercell | T (K) | Pattern | Separation, forward (eV) | Reversed (eV) | Their mean less that at rest (meV) |
| --- | --- | --- | --- | --- | --- |
| Main | 0 | 1 | 1.5577 | 1.9598 | −340.7 |
| Main | 0 | 2 | 1.3407 | 1.9694 | −444.4 |
| Main | 0 | 3 | 1.8396 | 1.7929 | −283.2 |
| Main | 300 | 1 | 1.4341 | 1.8801 | −442.3 |
| Main | 300 | 2 | 1.1889 | 1.8430 | −583.5 |
| Main | 300 | 3 | 1.7944 | 1.7092 | −347.7 |
| Main | 600 | 1 | 1.1980 | 1.7165 | −642.2 |
| Main | 600 | 2 | 0.9295 | 1.6155 | −827.0 |
| Main | 600 | 3 | 1.6563 | 1.5355 | −503.5 |
| Small | 300 | 1 | 1.3356 | 1.9983 | −442.4 |
| Small | 300 | 2 | 1.6314 | 2.0336 | −276.8 |

### The amplitudes against DFT's forces

The displaced supercells also test the amplitudes. DFT's forces F do the work W = −F·u against the displacements u, which for harmonic motion is twice the energy E above rest. So 2E − W/2 is the quadratic part of DFT's energy, which should equal the potential's harmonic energy, and W/2 − E is the quartic part.

| T (K) | Pattern | Potential's harmonic energy (eV) | E, mean of the pair (eV) | W, mean of the pair (eV) | Quadratic part (eV) | Quartic part (eV) |
| --- | --- | --- | --- | --- | --- | --- |
| 0 | 1 | 5.563 | 5.840 | 12.021 | 5.669 | 0.171 |
| 0 | 2 | 5.563 | 5.711 | 11.605 | 5.620 | 0.091 |
| 0 | 3 | 5.563 | 5.699 | 11.547 | 5.624 | 0.075 |
| 300 | 1 | 7.222 | 8.039 | 17.548 | 7.304 | 0.735 |
| 300 | 2 | 7.222 | 7.689 | 16.134 | 7.311 | 0.378 |
| 300 | 3 | 7.222 | 7.511 | 15.433 | 7.305 | 0.206 |
| 600 | 1 | 10.814 | 13.740 | 34.204 | 10.379 | 3.362 |
| 600 | 2 | 10.814 | 12.354 | 27.443 | 10.987 | 1.367 |
| 600 | 3 | 10.814 | 11.656 | 24.720 | 10.953 | 0.704 |

The mean work over twice the potential's mean harmonic energy is r = 1.054 at 0 K, r = 1.134 at 300 K and r = 1.331 at 600 K. A ratio above 1, from either part, means that DFT's own amplitudes would be smaller. Their squares, and with them the shift, go as 1/√r at 0 K and nearer to 1/r when warm.

### Polar waves longer than the supercell

A periodic supercell holds no wave longer than itself, and so misses the long-range field of those longitudinal optical phonons, which binds a free electron and a free hole. That part is added by Fröhlich's model, to lowest order, over a sphere of wave vectors with the volume of the supercell's zone. Its radius is q = (6π²/1134)^(1/3) = 0.3737 Å⁻¹. A phonon of energy ħω and strength s moves an edge of mass m into the gap by s (e²k/π) [(n + 1) arctan(q/k) + (n/2) ln|(q − k)/(q + k)|], where k = √(2mω/ħ), n is its Bose occupation and e² = 14.400 eV Å. The second term, for absorption, works against the first, so this part need not grow on warming. Its singularity at q = k is rounded off over a tenth of k.

The phonons and strengths are the poles of the inverse of the direction-averaged permittivity, from this structure's Born charges, modes at Γ and electronic permittivity, ε∞ = 2.818. Those three are taken from the calculation of the permittivity and Born charges, by perturbation theory and finite displacements. The strengths add up to 0.2294, which is 1/ε∞ less the inverse of the static permittivity. The bands' curvatures are second differences of VASP's r²SCAN levels in the relaxed structure, at each edge and 0.05 Å⁻¹ to either side of it:

| Inverse mass (1/mₑ) | Along x | Along y | Along z |
| --- | --- | --- | --- |
| Holes | 0.871 | 0.157 | 0.000 |
| Electrons | 0.210 | 0.157 | 0.000 |

The masses are the inverses of these, and are capped at 50 electron masses. An inverse mass under 0.1 means that the level moves by under 1 meV over that step, or the wrong way, so it shows little more than that the band is flat there. The formula is averaged over 400 directions d, along each of which the inverse mass is the sum of d²/m over x, y and z.

| Phonon (meV) | Strength s | Hole at 0 K (meV) | Electron at 0 K (meV) | Hole at 300 K (meV) | Electron at 300 K (meV) | Hole at 600 K (meV) | Electron at 600 K (meV) |
| --- | --- | --- | --- | --- | --- | --- | --- |
| 6.34 | 0.0028 | 1.5 | 2.0 | 5.5 | 6.8 | 10.0 | 12.2 |
| 12.77 | 0.0005 | 0.3 | 0.4 | 0.6 | 0.7 | 1.0 | 1.1 |
| 13.18 | 0.0007 | 0.5 | 0.6 | 0.9 | 1.0 | 1.4 | 1.5 |
| 13.53 | 0.0001 | 0.1 | 0.1 | 0.2 | 0.2 | 0.3 | 0.3 |
| 14.74 | 0.0036 | 2.6 | 3.4 | 4.5 | 5.1 | 7.0 | 7.3 |
| 16.52 | 0.0004 | 0.3 | 0.4 | 0.5 | 0.5 | 0.7 | 0.7 |
| 17.29 | 0.0002 | 0.2 | 0.2 | 0.3 | 0.3 | 0.4 | 0.4 |
| 17.62 | 0.0033 | 2.5 | 3.3 | 3.8 | 4.3 | 5.7 | 5.7 |
| 19.54 | 0.0029 | 2.3 | 2.9 | 3.2 | 3.6 | 4.6 | 4.6 |
| 20.41 | 0.0097 | 7.8 | 10.0 | 10.8 | 12.0 | 15.3 | 15.0 |
| 21.80 | 0.0083 | 6.8 | 8.7 | 9.1 | 10.1 | 12.6 | 12.1 |
| 22.02 | 0.0007 | 0.6 | 0.8 | 0.8 | 0.9 | 1.1 | 1.1 |
| 22.18 | 0.0002 | 0.2 | 0.3 | 0.3 | 0.3 | 0.4 | 0.4 |
| 22.62 | 0.0005 | 0.5 | 0.6 | 0.6 | 0.7 | 0.8 | 0.8 |
| 23.11 | 0.0036 | 3.0 | 3.8 | 3.9 | 4.3 | 5.3 | 5.0 |
| 23.54 | 0.0010 | 0.9 | 1.1 | 1.1 | 1.2 | 1.5 | 1.4 |
| 25.15 | 0.0023 | 2.0 | 2.5 | 2.4 | 2.7 | 3.2 | 3.0 |
| 25.23 | 0.0011 | 1.0 | 1.2 | 1.2 | 1.3 | 1.6 | 1.5 |
| 28.39 | 0.0001 | 0.1 | 0.1 | 0.1 | 0.1 | 0.1 | 0.1 |
| 38.34 | 0.0001 | 0.1 | 0.2 | 0.2 | 0.2 | 0.2 | 0.2 |
| 38.65 | 0.0052 | 5.1 | 6.3 | 5.4 | 6.1 | 6.1 | 5.6 |
| 39.42 | 0.0004 | 0.4 | 0.5 | 0.4 | 0.5 | 0.5 | 0.4 |
| 41.88 | 0.0028 | 2.8 | 3.5 | 3.0 | 3.4 | 3.3 | 3.0 |
| 42.65 | 0.0003 | 0.3 | 0.3 | 0.3 | 0.3 | 0.3 | 0.3 |
| 44.39 | 0.0001 | 0.1 | 0.2 | 0.1 | 0.2 | 0.2 | 0.1 |
| 45.90 | 0.0009 | 0.9 | 1.1 | 0.9 | 1.0 | 1.0 | 0.9 |
| 46.45 | 0.0023 | 2.4 | 2.9 | 2.4 | 2.8 | 2.6 | 2.4 |
| 46.81 | 0.0006 | 0.6 | 0.8 | 0.7 | 0.7 | 0.7 | 0.6 |
| 48.90 | 0.0006 | 0.6 | 0.7 | 0.6 | 0.7 | 0.6 | 0.6 |
| 51.17 | 0.0003 | 0.3 | 0.4 | 0.3 | 0.3 | 0.3 | 0.3 |
| 52.20 | 0.0088 | 9.4 | 11.4 | 9.5 | 10.8 | 9.9 | 9.2 |
| 53.66 | 0.0009 | 0.9 | 1.1 | 1.0 | 1.1 | 1.0 | 0.9 |
| 54.85 | 0.0012 | 1.3 | 1.6 | 1.3 | 1.5 | 1.3 | 1.3 |
| 57.51 | 0.0006 | 0.7 | 0.8 | 0.7 | 0.8 | 0.7 | 0.7 |
| 59.03 | 0.0083 | 9.1 | 11.0 | 9.2 | 10.5 | 9.3 | 8.8 |
| 59.51 | 0.0003 | 0.4 | 0.5 | 0.4 | 0.4 | 0.4 | 0.4 |
| 60.38 | 0.0011 | 1.2 | 1.5 | 1.2 | 1.4 | 1.2 | 1.2 |
| 62.84 | 0.0003 | 0.4 | 0.5 | 0.4 | 0.4 | 0.4 | 0.4 |
| 63.05 | 0.0023 | 2.6 | 3.1 | 2.6 | 3.0 | 2.6 | 2.5 |
| 64.95 | 0.0017 | 2.0 | 2.4 | 2.0 | 2.2 | 1.9 | 1.9 |
| 66.39 | 0.0016 | 1.9 | 2.2 | 1.8 | 2.1 | 1.8 | 1.8 |
| 68.00 | 0.0247 | 27.9 | 33.5 | 27.9 | 32.1 | 27.6 | 27.1 |
| 70.27 | 0.0101 | 11.5 | 13.7 | 11.5 | 13.2 | 11.3 | 11.2 |
| 71.60 | 0.0005 | 0.6 | 0.7 | 0.6 | 0.7 | 0.6 | 0.6 |
| 78.65 | 0.0806 | 94.4 | 111.9 | 93.9 | 108.6 | 91.7 | 93.4 |
| 87.44 | 0.0001 | 0.1 | 0.2 | 0.1 | 0.2 | 0.1 | 0.1 |
| 100.44 | 0.0030 | 3.8 | 4.4 | 3.7 | 4.3 | 3.6 | 3.9 |
| 175.99 | 0.0010 | 1.4 | 1.5 | 1.4 | 1.5 | 1.3 | 1.5 |
| 176.43 | 0.0020 | 2.7 | 3.1 | 2.7 | 3.1 | 2.7 | 3.0 |
| 177.15 | 0.0003 | 0.4 | 0.4 | 0.4 | 0.4 | 0.4 | 0.4 |
| 184.47 | 0.0233 | 32.1 | 36.0 | 32.1 | 36.0 | 31.8 | 35.7 |
| 191.34 | 0.0006 | 0.9 | 1.0 | 0.9 | 1.0 | 0.9 | 1.0 |
| Sum | 0.2294 | 252.1 | 301.6 | 269.2 | 307.5 | 291.5 | 295.5 |

Both edges move into the gap, so its shift is minus their sum. A band isn't parabolic over the whole sphere, so the sum is repeated with every mass halved and doubled, and the larger change is its error bar.

| T (K) | Shift of the gap (meV) | With the masses halved | Doubled | Error bar |
| --- | --- | --- | --- | --- |
| 0 | −553.7 | −471.5 | −625.6 | 82.2 |
| 300 | −576.7 | −512.5 | −622.6 | 64.2 |
| 600 | −587.0 | −574.4 | −588.7 | 12.6 |

Fröhlich's coupling constant, the sum of s e²k/2ħω averaged over directions, is 7.85 for holes and 11.18 for electrons with these masses. The carriers' calculation uses its own bands' thermally averaged masses and one effective phonon, so its constants differ.

### Thermal expansion

The supercells keep the static lattice. In the calculation of compression and biaxial strain, VASP's relaxations under pressure changed this polymorph's gap by dE/d ln V = 4.35 eV. The calculation of thermal expansion and heat capacity works to first order in the phonons' Grüneisen tensors, in the structure search's learned potential, which isn't PET-MAD. It gave the volume's expansion coefficient, in 10⁻⁶/K, as 34.4 at 100 K, 61.5 at 200 K, 73.0 at 300 K, 78.5 at 400 K and 83.4 at 600 K. That is joined by straight lines from zero at 0 K and integrated. This leaves out the expansion by zero-point motion, and takes the cell to swell in the shape in which it shrinks under pressure.

| T (K) | ΔV/V | Shift of the gap (meV) |
| --- | --- | --- |
| 300 | 0.01324 | 4.35 eV × 0.01324 = +57.6 |
| 600 | 0.03700 | 4.35 eV × 0.03700 = +161.1 |

### Error bars and the sum

The sampling error is the standard error over the patterns. The error from the choice of levels is the difference from the wide groups' mean shifts, of −356.1 meV at 0 K, −457.9 meV at 300 K and −657.6 meV at 600 K. The error from the size is the difference between the two supercells' wide groups at 300 K, |−457.9 − (−359.6)| = 98.3 meV, or that difference's standard error of 107.4 meV if it is more. It includes the smaller supercell's sampling noise and its coarser sum over the electrons' wave vectors, and tests no direction in which the two are equally long. At another temperature it is multiplied by the ratio of the wide groups' shifts, capped at 2. The error from the amplitudes is the shift times |1/√r − 1| at 0 K, and times |1/r − 1| above.

| T (K) | Sampling (meV) | Choice of levels (meV) | Supercell's size, by the wider groups (meV) | Amplitudes (meV) | In quadrature (meV) | DFT's restoring work over the harmonic one |
| --- | --- | --- | --- | --- | --- | --- |
| 0 | 107.0 | 106.9 | 83.6 | 12.0 | 173.2 | 1.05 |
| 300 | 128.6 | 133.1 | 107.4 | 69.6 | 225.0 | 1.13 |
| 600 | 167.4 | 204.3 | 154.3 | 214.4 | 373.5 | 1.33 |

The parts add up as follows, and their bars in quadrature.

| T (K) | In the supercell (meV) | By longer polar waves (meV) | By expansion (meV) | In all (meV) |
| --- | --- | --- | --- | --- |
| 0 | −463 ± 173 | −554 ± 82 | 0 | −1017 ± 192 |
| 300 | −591 ± 225 | −577 ± 64 | +58 | −1110 ± 234 |
| 600 | −862 ± 374 | −587 ± 13 | +161 | −1288 ± 374 |

Between 300 and 600 K the slope is (−1288 − (−1110))/300 = −0.593 meV/K. The patterns' own slopes in the supercell are −0.782, −1.163 and −0.764 meV/K, with a standard error of 0.130. The errors from the levels, the size and the amplitudes change between those temperatures by 0.237, 0.156 and 0.483 meV/K, and all four in quadrature give ±0.575 meV/K.

If one phonon of energy E did it all, the supercell's shift would be A coth(E/2kT). A least-squares fit to the three temperatures gives A = −476.8 meV and E = 63.6 meV, and misses by at most 25.1 meV. Fitted one at a time, the patterns give 62.5, 68.1 and 57.0 meV, a standard error of 3.2. Fitted in the same way, the wider groups of levels give 64.6. The supercell's mean phonon has 62.3 meV.

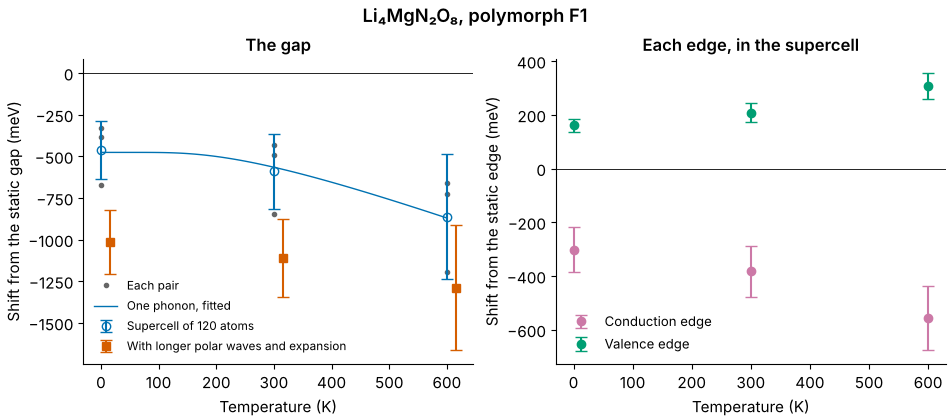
The gap's shift from its value with the atoms at rest, with its error bars (left), and each edge's shift in the main supercell, with its standard error (right). Points of one temperature are set a little apart.

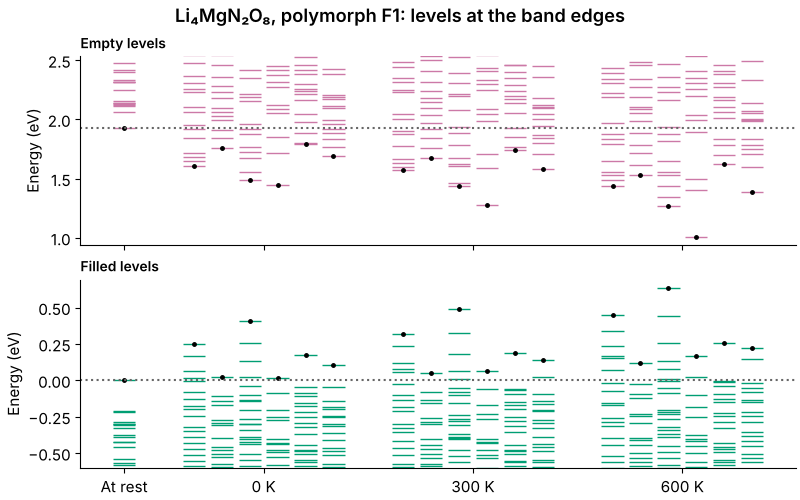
The levels at each band edge's wave vector in the main supercell, at rest and in each displaced arrangement that is used, measured from the highest filled level at rest. Black dots are the means that stand for the edges, and the dotted lines are those at rest.

### Limits

No bar covers the functional's error in the coupling, or the error of the expansion's part. Self-trapping and spin–orbit coupling are left out. Each edge is followed at one wave vector, and another may pass it.

At 600 K DFT's restoring work is over 1.25 times the harmonic one. The amplitudes' error is then one-sided, towards a smaller shift.

Fröhlich's coupling constant is 7.8 for holes and 11.2 for electrons, from the masses at the very edges and summed over all polar phonons (thermally averaged masses and one effective phonon, as used for mobility, give other values). The longer polar waves are taken only to lowest order, which no bar covers.

The longer polar waves' part is for a free electron and a free hole, and would be smaller for a bound pair. Its bar is from halving and doubling the masses.

The expansion by zero-point motion is left out.

### Wall time and hardware

Phonons by finite displacements in PET-MAD, supercells of 120 and 60 atoms: 169 s of wall time on 16 virtual x86-64 CPUs (AMD EPYC), loading included
VASP, r²SCAN+rVV10, self-consistent supercell of 120 atoms: 4 min of wall time in one run, on 60 virtual x86-64 CPUs of shared hosts
VASP, r²SCAN+rVV10, self-consistent supercell of 120 atoms: a median of 11.5 min of wall time each (9 to 20 over 18 runs, to the nearest minute), on 16 virtual x86-64 CPUs of shared hosts
VASP, r²SCAN+rVV10, self-consistent supercell of 60 atoms: a median of 2 min of wall time each (1 to 9 over 5 runs, to the nearest minute), on 60 virtual x86-64 CPUs of shared hosts
